# Bound pairs of defects: Ca2Sn5I2O6, polymorph S1

The nominal charges in Ca2Sn5I2O6 are Ca +2, Sn +2, I -1 and O -2.

Defects of opposite charge attract, and two antisites that undo each other can sit side by side. So the cheapest neutral exchanges or pairs of vacancies were put in one cell and relaxed, the first on its chosen site and the second on the nearest site of its kind. A vacancy near its own interstitial wasn't tried. Such a pair may heal, but where it doesn't it can be much cheaper than the two apart. Such a cell is neutral, but its dipole still meets its images. That is taken away as for two point charges, of the size that the two have when apart, in the static permittivity, and half of it joins the error bar, taken at their nominal charges if those are larger.

The supercell of 60 atoms, the settings of VASP's r²SCAN+rVV10, the formation energy and the crystal's chemical potentials are those of the native point defects. There the perfect cell's energy was −978.6357 eV, and HSE06's band edges gave E_v = 3.056 eV and a gap of 2.41 eV.

## The Ca-on-Sn antisite with the Sn-on-Ca antisite

The two sites are 3.40 Å apart in the perfect crystal. VASP printed this energy after each step of the relaxation, in eV, and then these last iterations.

```
   1 F= -.97618129E+03 E0= -.97618129E+03  d E =-.263464E-20
   1 F= -.97656534E+03 E0= -.97656534E+03  d E =-.976565E+03
   2 F= -.97674663E+03 E0= -.97674663E+03  d E =-.976747E+03
   3 F= -.97686055E+03 E0= -.97686055E+03  d E =-.976861E+03
   4 F= -.97693532E+03 E0= -.97693532E+03  d E =-.976935E+03
   5 F= -.97697560E+03 E0= -.97697560E+03  d E =-.976976E+03
   6 F= -.97701595E+03 E0= -.97701595E+03  d E =-.977016E+03
   7 F= -.97704104E+03 E0= -.97704104E+03  d E =-.977041E+03
   8 F= -.97705231E+03 E0= -.97705231E+03  d E =-.977052E+03
   9 F= -.97706054E+03 E0= -.97706054E+03  d E =-.977061E+03
  10 F= -.97706323E+03 E0= -.97706323E+03  d E =-.977063E+03
  11 F= -.97706598E+03 E0= -.97706598E+03  d E =-.977066E+03
  12 F= -.97706707E+03 E0= -.97706707E+03  d E =-.977067E+03
  13 F= -.97706813E+03 E0= -.97706813E+03  d E =-.977068E+03
  14 F= -.97706876E+03 E0= -.97706876E+03  d E =-.977069E+03
  15 F= -.97706930E+03 E0= -.97706930E+03  d E =-.977069E+03
  16 F= -.97707003E+03 E0= -.97707003E+03  d E =-.977070E+03
   1 F= -.97707031E+03 E0= -.97707031E+03  d E =-.120833E-55

       N       E                     dE             d eps       ncg     rms          rms(c)
...
DAV:   6    -0.977070826800E+03    0.24267E-03   -0.14798E-02   672   0.467E-01    0.164E-01
DAV:   7    -0.977071083997E+03   -0.25720E-03   -0.84155E-03   832   0.350E-01    0.185E-01
DAV:   8    -0.977070388066E+03    0.69593E-03   -0.27385E-03   776   0.176E-01    0.117E-01
DAV:   9    -0.977070461671E+03   -0.73605E-04   -0.58685E-03   512   0.198E-01    0.119E-01
DAV:  10    -0.977070375224E+03    0.86447E-04   -0.13591E-03   616   0.132E-01    0.755E-02
DAV:  11    -0.977070312133E+03    0.63091E-04   -0.55492E-04   448   0.549E-02
   1 F= -.97707031E+03 E0= -.97707031E+03  d E =-.120833E-55

  free  energy   TOTEN  =      -977.07031213 eV
  energy  without entropy=     -977.07031213  energy(sigma->0) =     -977.07031213
```

With the other k-point the same atoms gave this.

```
   1 F= -.97713363E+03 E0= -.97713363E+03  d E =-.884559E-30
```

Among the native defects, the two relaxed states gave these values.

| State | E_defect − E_perfect (eV) | Far atoms' constant (V) | E_corr (eV) | E_f against the pure elements, at E_F = 0 (eV) |
|---|---|---|---|---|
| Ca-on-Sn antisite at 0 | 14.456 | 0.000 | 0.000 | −3.13 |
| Sn-on-Ca antisite at 0 | −13.086 | 0.000 | 0.000 | 4.50 |

The pair's cell lies −977.0703 − (−978.6357) = 1.565 eV from the perfect one, and its largest force ended at 0.027 eV/Å. The relaxation and the second sampling of k took 13 min of wall time on 16 CPU cores. Far apart the two are cheapest at charges 0 and 0, where they cost (14.456) + (0.000) + (−13.086) + (0.000) = 1.370 eV, counting each one's difference and its correction. Their binding energy is 1.370 − (1.565) = −0.20 ± 0.13 eV, where a positive value means that they attract. The error bar covers the k-points, the corrections and the three relaxations, and leaves out strain between images and the functional. An exchange adds and removes nothing, so the pair costs 1.57 eV under any conditions.

## The I-on-O antisite with the O-on-I antisite

The two sites are 3.87 Å apart in the perfect crystal. VASP printed this energy after each step of the relaxation, in eV, and then these last iterations.

```
   1 F= -.95514126E+03 E0= -.95514126E+03  d E =-.570604E-43
   1 F= -.96551871E+03 E0= -.96551871E+03  d E =-.965519E+03
   2 F= -.96821580E+03 E0= -.96821580E+03  d E =-.968216E+03
   3 F= -.97070216E+03 E0= -.97070216E+03  d E =-.970702E+03
   4 F= -.97314753E+03 E0= -.97314753E+03  d E =-.973148E+03
   5 F= -.97459347E+03 E0= -.97459347E+03  d E =-.974593E+03
   6 F= -.97527346E+03 E0= -.97527346E+03  d E =-.975273E+03
   7 F= -.97512889E+03 E0= -.97512889E+03  d E =-.975129E+03
   8 F= -.97548168E+03 E0= -.97548168E+03  d E =-.975482E+03
   9 F= -.97561630E+03 E0= -.97561630E+03  d E =-.975616E+03
  10 F= -.97562448E+03 E0= -.97562448E+03  d E =-.975624E+03
  11 F= -.97566654E+03 E0= -.97566654E+03  d E =-.975667E+03
  12 F= -.97566460E+03 E0= -.97566460E+03  d E =-.975665E+03
  13 F= -.97569640E+03 E0= -.97569640E+03  d E =-.975696E+03
  14 F= -.97570424E+03 E0= -.97570424E+03  d E =-.975704E+03
  15 F= -.97571910E+03 E0= -.97571910E+03  d E =-.975719E+03
  16 F= -.97573035E+03 E0= -.97573035E+03  d E =-.975730E+03
  17 F= -.97574293E+03 E0= -.97574293E+03  d E =-.975743E+03
  18 F= -.97575257E+03 E0= -.97575257E+03  d E =-.975753E+03
  19 F= -.97576392E+03 E0= -.97576392E+03  d E =-.975764E+03
  20 F= -.97577833E+03 E0= -.97577833E+03  d E =-.975778E+03
  21 F= -.97578360E+03 E0= -.97578360E+03  d E =-.975784E+03
  22 F= -.97578967E+03 E0= -.97578967E+03  d E =-.975790E+03
  23 F= -.97579389E+03 E0= -.97579389E+03  d E =-.975794E+03
  24 F= -.97579592E+03 E0= -.97579592E+03  d E =-.975796E+03
  25 F= -.97579789E+03 E0= -.97579789E+03  d E =-.975798E+03
   1 F= -.97579972E+03 E0= -.97579972E+03  d E =-.122576E-42

       N       E                     dE             d eps       ncg     rms          rms(c)
...
DAV:   6    -0.975800795909E+03   -0.13432E-02   -0.28048E-02   824   0.490E-01    0.249E-01
DAV:   7    -0.975800590396E+03    0.20551E-03   -0.52672E-03   720   0.321E-01    0.215E-01
DAV:   8    -0.975799866204E+03    0.72419E-03   -0.10240E-02   720   0.282E-01    0.131E-01
DAV:   9    -0.975800071067E+03   -0.20486E-03   -0.38627E-03   560   0.130E-01    0.160E-01
DAV:  10    -0.975799805371E+03    0.26570E-03   -0.94386E-04   560   0.837E-02    0.938E-02
DAV:  11    -0.975799723132E+03    0.82239E-04   -0.33351E-04   416   0.456E-02
   1 F= -.97579972E+03 E0= -.97579972E+03  d E =-.122576E-42

  free  energy   TOTEN  =      -975.79972313 eV
  energy  without entropy=     -975.79972313  energy(sigma->0) =     -975.79972313
```

With the other k-point the same atoms gave this.

```
   1 F= -.97584726E+03 E0= -.97584726E+03  d E =-.771225E-26
```

Among the native defects, the two relaxed states gave these values.

| State | E_defect − E_perfect (eV) | Far atoms' constant (V) | E_corr (eV) | E_f against the pure elements, at E_F = 0 (eV) |
|---|---|---|---|---|
| I-on-O antisite at +1 | −20.013 | −0.207 | 0.361 | 2.07 |
| O-on-I antisite at −1 | 21.694 | 0.225 | 0.379 | 0.35 |

The pair's cell lies −975.7997 − (−978.6357) = 2.836 eV from the perfect one, and its largest force ended at 0.055 eV/Å. The relaxation and the second sampling of k took 20 min of wall time on 16 CPU cores. Far apart the two are cheapest at charges +1 and −1, where they cost (−20.013) + (0.361) + (21.694) + (0.379) = 2.420 eV, counting each one's difference and its correction. Two such point charges attract by 0.317 eV among their images and by 0.293 eV alone, so +0.025 eV is added to the pair's cell. Their binding energy is 2.420 − (2.861) = −0.44 ± 0.11 eV, where a positive value means that they attract. The error bar covers the k-points, the corrections and the three relaxations, and leaves out strain between images and the functional. An exchange adds and removes nothing, so the pair costs 2.86 eV under any conditions.

## The O vacancy with the Sn vacancy

The two sites are 2.00 Å apart in the perfect crystal. VASP printed this energy after each step of the relaxation, in eV, and then these last iterations.

```
   1 F= -.94232088E+03 E0= -.94232088E+03  d E =-.211455E-11
   1 F= -.94321040E+03 E0= -.94321040E+03  d E =-.943210E+03
   2 F= -.94328869E+03 E0= -.94328869E+03  d E =-.943289E+03
   3 F= -.94345082E+03 E0= -.94345082E+03  d E =-.943451E+03
   4 F= -.94346421E+03 E0= -.94346421E+03  d E =-.943464E+03
   5 F= -.94354411E+03 E0= -.94354411E+03  d E =-.943544E+03
   6 F= -.94355819E+03 E0= -.94355819E+03  d E =-.943558E+03
   7 F= -.94359296E+03 E0= -.94359296E+03  d E =-.943593E+03
   8 F= -.94361950E+03 E0= -.94361950E+03  d E =-.943620E+03
   9 F= -.94365189E+03 E0= -.94365189E+03  d E =-.943652E+03
  10 F= -.94366373E+03 E0= -.94366373E+03  d E =-.943664E+03
  11 F= -.94368020E+03 E0= -.94368020E+03  d E =-.943680E+03
  12 F= -.94368336E+03 E0= -.94368336E+03  d E =-.943683E+03
  13 F= -.94369391E+03 E0= -.94369391E+03  d E =-.943694E+03
  14 F= -.94369732E+03 E0= -.94369732E+03  d E =-.943697E+03
  15 F= -.94370503E+03 E0= -.94370503E+03  d E =-.943705E+03
  16 F= -.94371553E+03 E0= -.94371553E+03  d E =-.943716E+03
  17 F= -.94371970E+03 E0= -.94371970E+03  d E =-.943720E+03
  18 F= -.94374424E+03 E0= -.94374424E+03  d E =-.943744E+03
  19 F= -.94377146E+03 E0= -.94377146E+03  d E =-.943771E+03
  20 F= -.94371451E+03 E0= -.94371451E+03  d E =-.943715E+03
  21 F= -.94380320E+03 E0= -.94380320E+03  d E =-.943803E+03
  22 F= -.94383908E+03 E0= -.94383908E+03  d E =-.943839E+03
  23 F= -.94384189E+03 E0= -.94384189E+03  d E =-.943842E+03
  24 F= -.94388273E+03 E0= -.94388273E+03  d E =-.943883E+03
  25 F= -.94390379E+03 E0= -.94390379E+03  d E =-.943904E+03
  26 F= -.94392261E+03 E0= -.94392261E+03  d E =-.943923E+03
  27 F= -.94393253E+03 E0= -.94393253E+03  d E =-.943933E+03
  28 F= -.94394366E+03 E0= -.94394366E+03  d E =-.943944E+03
  29 F= -.94397136E+03 E0= -.94397136E+03  d E =-.943971E+03
  30 F= -.94398950E+03 E0= -.94398950E+03  d E =-.943990E+03
  31 F= -.94398224E+03 E0= -.94398224E+03  d E =-.943982E+03
  32 F= -.94402168E+03 E0= -.94402168E+03  d E =-.944022E+03
  33 F= -.94403075E+03 E0= -.94403075E+03  d E =-.944031E+03
  34 F= -.94403983E+03 E0= -.94403983E+03  d E =-.944040E+03
  35 F= -.94404291E+03 E0= -.94404291E+03  d E =-.944043E+03
  36 F= -.94404727E+03 E0= -.94404727E+03  d E =-.944047E+03
  37 F= -.94404964E+03 E0= -.94404964E+03  d E =-.944050E+03
   1 F= -.94405078E+03 E0= -.94405078E+03  d E =-.218762E-39

       N       E                     dE             d eps       ncg     rms          rms(c)
...
DAV:   7    -0.944053106032E+03    0.32939E-03   -0.19723E-02   732   0.616E-01    0.359E-01
DAV:   8    -0.944050563015E+03    0.25430E-02   -0.10817E-02   784   0.361E-01    0.164E-01
DAV:   9    -0.944051380040E+03   -0.81703E-03   -0.16704E-02   632   0.293E-01    0.256E-01
DAV:  10    -0.944051536003E+03   -0.15596E-03   -0.30898E-03   656   0.148E-01    0.226E-01
DAV:  11    -0.944050831941E+03    0.70406E-03   -0.11381E-03   536   0.985E-02    0.141E-01
DAV:  12    -0.944050775285E+03    0.56655E-04   -0.79054E-04   456   0.557E-02
   1 F= -.94405078E+03 E0= -.94405078E+03  d E =-.218762E-39

  free  energy   TOTEN  =      -944.05077529 eV
  energy  without entropy=     -944.05077529  energy(sigma->0) =     -944.05077529
```

With the other k-point the same atoms gave this.

```
   1 F= -.94399300E+03 E0= -.94399300E+03  d E =-.114871E-38
```

Among the native defects, the two relaxed states gave these values.

| State | E_defect − E_perfect (eV) | Far atoms' constant (V) | E_corr (eV) | E_f against the pure elements, at E_F = 0 (eV) |
|---|---|---|---|---|
| O vacancy at +1 | 5.266 | 0.037 | 0.116 | 2.76 |
| Sn vacancy at −1 | 30.041 | 0.271 | 0.424 | 3.07 |

The pair's cell lies −944.0508 − (−978.6357) = 34.585 eV from the perfect one, and its largest force ended at 0.032 eV/Å. The relaxation and the second sampling of k took 22 min of wall time on 16 CPU cores. Far apart the two are cheapest at charges +1 and −1, where they cost (5.266) + (0.116) + (30.041) + (0.424) = 35.848 eV, counting each one's difference and its correction. Two such point charges attract by 0.638 eV among their images and by 0.630 eV alone, so +0.008 eV is added to the pair's cell. Their binding energy is 35.848 − (34.592) = 1.26 ± 0.10 eV, where a positive value means that they attract. The error bar covers the k-points, the corrections and the three relaxations, and leaves out strain between images and the functional. With the removed atoms returned to their reservoirs, the pair costs 1.68 eV when Ca-rich and 1.73 eV when Ca-poor.

At the undoped crystal's Fermi level at 600 K a lone defect can take another charge. In their lowest charges there, the two cost 2.41 eV when Ca-rich and 2.46 eV when Ca-poor, so against those the neutral pair is bound by 0.73 and 0.73 eV. A charged pair wasn't tried, and could bind more.

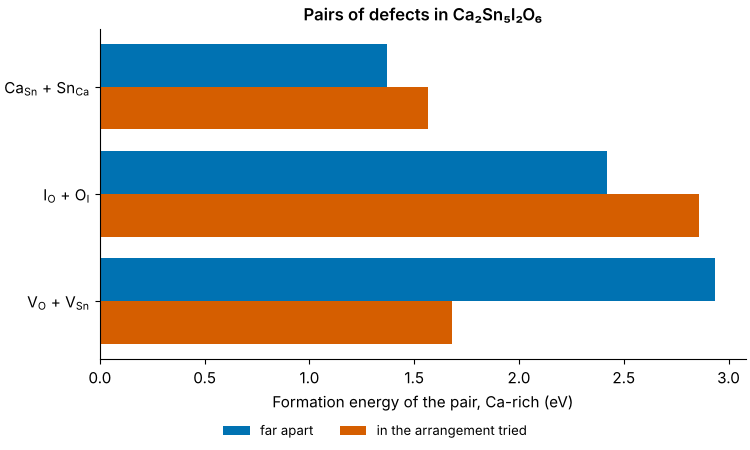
Each neutral pair's formation energy with its two defects far apart, and with the second on the nearest site of its kind to the first one's chosen site, which needn't be the closest pair in the crystal. The difference is their binding energy. A subscript is the site. The condition matters only to a pair of vacancies.

One arrangement of each pair was tried: the first defect on its chosen site, and the second on the nearest to that, which needn't be its own best. Another may bind more strongly.
